# Ideal strength: Dy3Au4F13, polymorph S1 (part 2 of 2)

Calculated with VASP (r²SCAN+rVV10).

The nominal charges in Dy3Au4F13 are Dy +3, Au +1 and F -1.

## Ideal strength of Dy3Au4F13, polymorph S1

Its bands cross the Fermi level, so it has no gap.

The table follows the longest of each kind of bond that the unstrained crystal has, which are the contacts within 1.2 times an atom's nearest distance and under 1 Å longer than the sum of the covalent radii, or else under 1.1 times that sum, counting only a cation's distances to anions, and leaving out any over 1.4 times the shortest of its kind. Together, the steps are:

| strain (%) | stress (GPa) | energy (meV/atom) | volume (Å³/atom) | space group | gap on the mesh (eV) | longest Au–F (Å) | longest Dy–F (Å) |
| --- | --- | --- | --- | --- | --- | --- | --- |
| 0.00 | -0.038 | 0.00 | 13.403 | Pm | 0.079 | 2.194 | 2.526 |
| 4.00 | 3.555 | 6.13 | 13.594 | Ama2 | none | 2.255 | 2.559 |
| 8.16 | 6.109 | 22.87 | 13.795 | Pm | none | 2.330 | 2.667 |
| 12.49 | 7.458 | 46.45 | 13.995 | Pm | 0.036 | 2.427 | 2.891 |
| 16.99 | 7.630 | 73.49 | 14.246 | Pm | 0.128 | 2.673 | 3.177 |
| 21.68 | 3.290 | 77.23 | 15.590 | Pm | none | 4.943 | 4.700 |

At step 5 the atoms were still moving when the relaxation stopped, with a force of 177 meV/Å, so that row is no relaxed state. In the relaxed steps the other five stresses stay within 0.016 GPa of the unstrained cell's. The first step's rise in stress over its strain is 89.8 GPa, where the elastic tensor, calculated separately, gives 97.8 for a very small one. The work of a step is the mean of stress times volume at its two ends, times its logarithmic strain, summed over the components. Up to step 4 that comes to 71.6 meV per atom, against a rise in energy of 73.5.

The stress was at its highest in the last relaxed step, and the next step did not settle, so that stress, 7.63 GPa at a strain of 17.0%, is only a lower bound on this path's strength.

### The shear on (0 0 −1) along [1 0 0]

In Cartesian axes the plane's normal is (0.00, 0.00, -1.00), and the side that it faces slides along (1.00, 0.00, 0.00). Each step adds a strain of 5.3% to the last cell.

Step 1:

```
point 1
DAV:  10    -0.778956868337E+03   -0.86028E-06   -0.10513E-05 35340   0.215E-02
   1 F= -.77895687E+03 E0= -.77895687E+03  d E =0.000000E+00
  in kB      -2.19294    -4.07335    -3.18149     0.00000     0.00000    12.13596
  largest force 102.9 meV/Å
point 2
DAV:  10    -0.778963479122E+03    0.10443E-05   -0.99930E-06 35205   0.221E-02
   1 F= -.77896348E+03 E0= -.77896348E+03  d E =0.000000E+00
  in kB      -3.04250    -2.92217    -3.03401     0.00000     0.00000    10.59211
  largest force 35.6 meV/Å
point 3
DAV:   9    -0.778963857025E+03   -0.29734E-06   -0.11885E-05 37935   0.129E-02
   1 F= -.77896386E+03 E0= -.77896386E+03  d E =0.000000E+00
  in kB      -2.99480    -2.85165    -2.99015     0.00000     0.00000    10.37118
  largest force 12.3 meV/Å
point 4
DAV:   9    -0.778964123636E+03   -0.10300E-05   -0.17774E-05 42000   0.150E-02
   1 F= -.77896412E+03 E0= -.77896412E+03  d E =0.000000E+00
  in kB      -3.09045    -2.92000    -3.07634     0.00000     0.00000    10.24963
  largest force 8.8 meV/Å
```

The last point's cell, positions and forces are:

```
  volume of cell :      536.69
      direct lattice vectors                 reciprocal lattice vectors
     4.307751991  0.000000000  0.000561431     0.232134524  0.000000000  0.039256741
    -0.000000000  6.674942931  0.000000000    -0.000000000  0.149814015  0.000000000
    -3.156398969 -0.000000000 18.664543943    -0.000006983 -0.000000000  0.053576340

 POSITION                                       TOTAL-FORCE (eV/Angst)
 -----------------------------------------------------------------------------------
      0.71994      2.09570     15.91755         0.000170      0.000228     -0.001715
      1.64070      1.24013      2.62657         0.000416     -0.000315      0.001273
     -0.54107      4.64706      3.66913         0.000062     -0.000183      0.002049
     -1.44717      5.36281     14.87633         0.000255     -0.000691     -0.000191
     -2.61246      5.42162     18.05470         0.000770      0.000386     -0.000216
     -2.61246      1.25333     18.05470         0.000770     -0.000386     -0.000216
      2.68903      2.08566      0.49866         0.000198      0.000298      0.000156
      2.68903      4.58928      0.49866         0.000198     -0.000298      0.000156
      0.40450      3.33747      1.41151         0.000837     -0.000000      0.000827
     -0.56776      0.00000     17.14191         0.000697      0.000000     -0.001362
     -0.54107      2.02788      3.66913         0.000062      0.000183      0.002049
     -1.44717      1.31213     14.87633         0.000255      0.000691     -0.000191
      2.12383      0.00000     11.43581         0.001545     -0.000000     -0.003594
      0.83157      0.00000     13.85104         0.001890      0.000000     -0.003454
      0.21927      1.37240      5.99939         0.001852     -0.000100      0.000531
      0.21927      5.30254      5.99939         0.001852      0.000100      0.000531
      1.46402      3.33747     13.58702         0.001070      0.000000     -0.001603
      1.64070      5.43481      2.62657         0.000416      0.000315      0.001273
     -0.61935      1.96517     12.54429         0.004229     -0.001384     -0.002856
      3.02906      3.33747      7.17563        -0.004388     -0.000000     -0.000201
     -1.29856      3.33747     16.86920         0.000782     -0.000000     -0.001107
      3.95366      0.00000      1.67283        -0.000227     -0.000000      0.000894
      1.70423      3.33747      4.70387         0.000647      0.000000      0.000388
      0.71994      4.57924     15.91755         0.000170     -0.000228     -0.001715
     -0.61935      4.70977     12.54429         0.004229      0.001384     -0.002856
      2.29441      0.00000      4.96156        -0.001125      0.000000      0.002212
      0.19827      0.00000      3.87771         0.000654      0.000000     -0.003158
     -0.68436      3.33747     14.65589         0.000662      0.000000      0.000864
      1.88409      0.00000      0.71005         0.001133      0.000000     -0.000419
      0.90003      3.33747     17.84249         0.000619      0.000000      0.001229
     -2.72778      0.00000     16.13336         0.002136     -0.000000      0.002944
      2.50425      3.33747      2.40578         0.000017     -0.000000     -0.002102
     -0.67598      0.00000     12.64438        -0.001775     -0.000000      0.007873
      0.19207      3.33747      5.91159         0.003209     -0.000000      0.001156
      1.75242      3.33747     11.39718        -0.007351      0.000000     -0.002689
     -0.25599      0.00000      8.86599        -0.005288      0.000000     -0.002312
      1.86038      1.68245      9.25566        -0.001966     -0.001408      0.001431
      1.86038      4.99249      9.25566        -0.001966      0.001408      0.001431
      2.00437      0.00000      7.15874         0.000583     -0.000000     -0.000379
     -0.29563      3.33747      9.68263        -0.008299      0.000000      0.003069
 -----------------------------------------------------------------------------------
    total drift:                               -0.040143      0.000000      0.019479
```

The levels, in eV, are:

```
on the mesh  k = 0.0000 0.0000 0.0000  highest filled 1.8511  lowest empty 2.9921
on the mesh  k = 0.4000 0.0000 0.0000  highest filled 1.6492  lowest empty 2.0541
```

The gap is 2.0541 − 1.8511 = 0.2030 eV.

Step 2:

```
point 1
DAV:  10    -0.778413640698E+03   -0.74738E-06   -0.89365E-06 33735   0.199E-02
   1 F= -.77841364E+03 E0= -.77841364E+03  d E =0.000000E+00
  in kB       3.16961    -1.23285     3.51214     0.00000     0.00000    51.56733
  largest force 1193.2 meV/Å
point 2
DAV:  11    -0.778615829617E+03    0.12630E-05   -0.28974E-06 25440   0.214E-02
   1 F= -.77861583E+03 E0= -.77861583E+03  d E =0.000000E+00
  in kB      -0.87940    -2.68982    -0.83720     0.00000     0.00000    31.34438
  largest force 184.0 meV/Å
point 3
DAV:  12    -0.778665398412E+03    0.80335E-06   -0.30900E-06 26370   0.218E-02
   1 F= -.77866540E+03 E0= -.77866540E+03  d E =0.000000E+00
  in kB      -3.44693    -2.55963    -2.30272     0.00000     0.00000    24.12050
  largest force 120.2 meV/Å
point 4
DAV:  12    -0.778686458973E+03   -0.15104E-06   -0.30312E-06 28005   0.179E-02
   1 F= -.77868646E+03 E0= -.77868646E+03  d E =0.000000E+00
  in kB      -3.79193    -3.64357    -3.34013     0.00000     0.00000    19.24090
  largest force 222.1 meV/Å
point 5
DAV:  12    -0.778712218594E+03    0.14454E-06   -0.34197E-06 30735   0.155E-02
   1 F= -.77871222E+03 E0= -.77871222E+03  d E =0.000000E+00
  in kB      -4.65195    -4.87346    -4.45998     0.00000     0.00000    15.87976
  largest force 325.8 meV/Å
point 6
DAV:  12    -0.778747548041E+03    0.25507E-06   -0.21218E-06 25350   0.133E-02
   1 F= -.77874755E+03 E0= -.77874755E+03  d E =0.000000E+00
  in kB      -5.81693    -5.98659    -7.89111     0.00000     0.00000    14.81059
  largest force 244.9 meV/Å
point 7
DAV:  12    -0.778765720362E+03   -0.57995E-06   -0.43411E-06 30270   0.220E-02
   1 F= -.77876572E+03 E0= -.77876572E+03  d E =0.000000E+00
  in kB      -7.16983    -5.68185    -5.76138     0.00000     0.00000    13.22634
  largest force 567.0 meV/Å
point 8
DAV:  13    -0.778667576765E+03   -0.13767E-05   -0.20068E-06 24900   0.229E-02
   1 F= -.77866758E+03 E0= -.77866758E+03  d E =0.000000E+00
  in kB       2.88500     2.60239     5.73682     0.00000     0.00000    20.86192
  largest force 1445.3 meV/Å
point 9
DAV:  15    -0.778788202448E+03    0.18214E-06   -0.30156E-06 24000   0.199E-02
   1 F= -.77878820E+03 E0= -.77878820E+03  d E =0.000000E+00
  in kB      -3.76137    -3.48050    -3.46970     0.00000     0.00000    14.28073
  largest force 62.4 meV/Å
point 10
DAV:  11    -0.778790367868E+03    0.80110E-06   -0.36232E-06 28200   0.189E-02
   1 F= -.77879037E+03 E0= -.77879037E+03  d E =0.000000E+00
  in kB      -2.41912    -2.39626    -2.58132     0.00000     0.00000    15.73285
  largest force 45.6 meV/Å
point 11
DAV:  10    -0.778790684313E+03   -0.16683E-05   -0.19654E-05 43860   0.231E-02
   1 F= -.77879068E+03 E0= -.77879068E+03  d E =0.000000E+00
  in kB      -3.42765    -3.10115    -3.24496     0.00000     0.00000    15.52683
  largest force 78.8 meV/Å
point 12
DAV:   8    -0.778791285966E+03    0.66756E-06   -0.42213E-06 28380   0.160E-02
   1 F= -.77879129E+03 E0= -.77879129E+03  d E =0.000000E+00
  in kB      -3.28956    -3.20816    -3.29496     0.00000     0.00000    15.27259
  largest force 16.3 meV/Å
```

The last point's cell, positions and forces are:

```
  volume of cell :      535.85
      direct lattice vectors                 reciprocal lattice vectors
     4.317388854 -0.000000000  0.000562656     0.231614736  0.000000000  0.051753526
    -0.000000000  6.664524000  0.000000000     0.000000000  0.150048225  0.000000000
    -4.161140516  0.000000000 18.622527427    -0.000006998 -0.000000000  0.053696840

 POSITION                                       TOTAL-FORCE (eV/Angst)
 -----------------------------------------------------------------------------------
     -0.28196      2.09136     15.87028        -0.002449      0.000579      0.001289
      1.59146      1.24192      2.63540         0.000542      0.000467     -0.000099
     -0.60151      4.63965      3.66737         0.000068     -0.000525     -0.000122
     -2.44993      5.35357     14.84500        -0.001778     -0.001016      0.001137
     -3.64206      5.41024     18.02098        -0.000292      0.000210      0.000503
     -3.64206      1.25429     18.02098        -0.000292     -0.000210      0.000503
      2.66431      2.08067      0.49902        -0.001773     -0.000608      0.000874
      2.66431      4.58386      0.49902        -0.001773      0.000608      0.000874
      0.36815      3.33226      1.40919         0.000096     -0.000000      0.000636
     -1.58642      0.00000     17.11474        -0.001895     -0.000000      0.000861
     -0.60151      2.02487      3.66737         0.000068      0.000525     -0.000122
     -2.44993      1.31095     14.84500        -0.001778      0.001016      0.001137
      1.09896      0.00000     11.48091        -0.005824     -0.000000      0.000720
     -0.14821      0.00000     13.83082        -0.002196     -0.000000     -0.000243
      0.14413      1.36774      5.98967        -0.001346      0.000657     -0.000917
      0.14413      5.29678      5.98967        -0.001346     -0.000657     -0.000917
      0.50892      3.33226     13.52363        -0.004268     -0.000000     -0.000533
      1.59146      5.42260      2.63540         0.000542     -0.000467     -0.000099
     -1.58056      1.96295     12.52082        -0.002703     -0.000547      0.000504
     -1.46935      3.33226      7.01972         0.000412     -0.000000     -0.006030
     -2.31219      3.33226     16.82345        -0.001601     -0.000000      0.000596
      3.91554      0.00000      1.68626        -0.000319     -0.000000     -0.000347
      1.64061      3.33226      4.69200        -0.001779     -0.000000      0.001685
     -0.28196      4.57316     15.87028        -0.002449     -0.000579      0.001289
     -1.58056      4.70157     12.52082        -0.002703      0.000547      0.000504
      2.21496      0.00000      5.00793        -0.000229     -0.000000      0.000772
      0.15119      0.00000      3.90008        -0.002436     -0.000000      0.001256
     -1.68086      3.33226     14.59967         0.000425     -0.000000     -0.003941
      1.85098      0.00000      0.72287        -0.001645     -0.000000     -0.001292
     -0.12320      3.33226     17.79354         0.000414     -0.000000     -0.002773
      0.58244      0.00000     16.10054        -0.002090     -0.000000     -0.000513
      2.46285      3.33226      2.38920        -0.000835     -0.000000     -0.002927
     -1.66290      0.00000     12.63942         0.009966     -0.000000     -0.005148
      0.09602      3.33226      5.84444        -0.005667     -0.000000     -0.000950
      0.68708      3.33226     11.34082        -0.001556     -0.000000     -0.008349
     -0.41740      0.00000      8.99900         0.005957     -0.000000     -0.003394
      1.72626      1.66250      9.42460         0.009076     -0.001420      0.007827
      1.72626      5.00202      9.42460         0.009076      0.001420      0.007827
      1.89651      0.00000      7.24733         0.002323     -0.000000     -0.000353
     -0.43983      3.33226      9.03377         0.014056     -0.000000      0.008279
 -----------------------------------------------------------------------------------
    total drift:                                0.045905      0.000000      0.013262
```

The levels, in eV, are:

```
on the mesh  k = 0.3000 0.0000 0.0000  highest filled 1.8434  lowest empty 2.7240
on the mesh  k = 0.5000 0.5000 0.3333  highest filled 1.7140  lowest empty 2.5701
```

The gap is 2.5701 − 1.8434 = 0.7267 eV.

Step 3:

```
point 1
DAV:  10    -0.778409193150E+03   -0.10986E-05   -0.11880E-05 36510   0.215E-02
   1 F= -.77840919E+03 E0= -.77840919E+03  d E =0.000000E+00
  in kB      -3.01582    -3.07754    -3.19149     0.00000     0.00000    27.06695
  largest force 47.4 meV/Å
point 2
DAV:   9    -0.778410734585E+03    0.46358E-06   -0.77900E-07 24075   0.144E-02
   1 F= -.77841073E+03 E0= -.77841073E+03  d E =0.000000E+00
  in kB      -3.00573    -3.02618    -3.06308     0.00000     0.00000    27.00913
  largest force 12.8 meV/Å
point 3
DAV:   8    -0.778410752644E+03   -0.60206E-06   -0.13901E-06 23460   0.129E-02
   1 F= -.77841075E+03 E0= -.77841075E+03  d E =0.000000E+00
  in kB      -3.07108    -2.94500    -3.02475     0.00000     0.00000    26.94659
  largest force 20.2 meV/Å
point 4
DAV:   8    -0.778410771064E+03    0.25385E-06   -0.12196E-06 21675   0.131E-02
   1 F= -.77841077E+03 E0= -.77841077E+03  d E =0.000000E+00
  in kB      -3.16282    -3.02896    -3.14751     0.00000     0.00000    27.09087
  largest force 10.6 meV/Å
point 5
DAV:   7    -0.778410727175E+03   -0.11246E-05   -0.66688E-06 32880   0.258E-02
   1 F= -.77841073E+03 E0= -.77841073E+03  d E =0.000000E+00
  in kB      -3.08928    -2.89044    -3.05353     0.00000     0.00000    27.09668
  largest force 16.2 meV/Å
point 6
DAV:   7    -0.778410768115E+03    0.11044E-05   -0.20259E-06 23115   0.245E-02
   1 F= -.77841077E+03 E0= -.77841077E+03  d E =0.000000E+00
  in kB      -3.07735    -2.95410    -3.08763     0.00000     0.00000    27.01045
  largest force 12.9 meV/Å
point 7
DAV:   7    -0.778410725330E+03   -0.13065E-05   -0.14724E-05 42360   0.339E-02
   1 F= -.77841073E+03 E0= -.77841073E+03  d E =0.000000E+00
  in kB      -2.88050    -2.79080    -2.91000     0.00000     0.00000    26.93735
  largest force 10.1 meV/Å
point 8
DAV:   7    -0.778410772222E+03   -0.53214E-06   -0.67488E-06 29220   0.211E-02
   1 F= -.77841077E+03 E0= -.77841077E+03  d E =0.000000E+00
  in kB      -3.06075    -2.97456    -3.08535     0.00000     0.00000    26.96308
  largest force 2.4 meV/Å
```

The last point's cell, positions and forces are:

```
  volume of cell :      537.46
      direct lattice vectors                 reciprocal lattice vectors
     4.311777930 -0.000000000  0.000561990     0.231914574  0.000000000  0.063807133
    -0.000000000  6.661927821  0.000000000     0.000000000  0.150106700  0.000000000
    -5.147686638  0.000000000 18.709876020    -0.000006966 -0.000000000  0.053445792

 POSITION                                       TOTAL-FORCE (eV/Angst)
 -----------------------------------------------------------------------------------
     -1.21713      2.09187     15.94394         0.000250      0.000014     -0.000222
      1.54391      1.24078      2.63721         0.000031      0.000072     -0.000027
     -0.65979      4.64131      3.66684        -0.000356     -0.000162      0.000045
     -3.37448      5.35391     14.92379         0.000257     -0.000152      0.000052
     -4.63107      5.40672     18.10757         0.000179     -0.000093     -0.000244
     -4.63107      1.25521     18.10757         0.000179      0.000093     -0.000244
      2.64708      2.08075      0.49993         0.000323     -0.000067     -0.000367
      2.64708      4.58118      0.49993         0.000323      0.000067     -0.000367
      0.34279      3.33096      1.41000         0.000056     -0.000000     -0.000208
     -2.56370      0.00000     17.20494         0.000279     -0.000000     -0.000029
     -0.65979      2.02062      3.66684        -0.000356      0.000162      0.000045
     -3.37448      1.30801     14.92379         0.000257      0.000152      0.000052
      0.21056      0.00000     11.53948        -0.000519     -0.000000     -0.000149
     -1.04395      0.00000     13.90903        -0.000295     -0.000000     -0.000089
      0.01923      1.36408      5.99725        -0.001329      0.000206      0.000510
      0.01923      5.29785      5.99725        -0.001329     -0.000206      0.000510
     -0.37177      3.33096     13.56294         0.000057     -0.000000     -0.000171
      1.54391      5.42114      2.63721         0.000031     -0.000072     -0.000027
     -2.45171      1.95970     12.61338         0.000393      0.000298     -0.000017
     -1.63936      3.33096      6.93851        -0.001530     -0.000000     -0.000550
     -3.26264      3.33096     16.90150         0.000092     -0.000000     -0.000145
     -0.43361      0.00000      1.68627        -0.000058     -0.000000     -0.000230
      1.53032      3.33096      4.68113         0.000269     -0.000000     -0.000001
     -1.21713      4.57005     15.94394         0.000250     -0.000014     -0.000222
     -2.45171      4.70222     12.61338         0.000393     -0.000298     -0.000017
      2.08842      0.00000      5.06076        -0.000294     -0.000000      0.000328
      0.09914      0.00000      3.91107        -0.000283     -0.000000      0.000043
     -2.60525      3.33096     14.67266         0.000029     -0.000000     -0.000138
      1.82997      0.00000      0.73116         0.000096     -0.000000      0.000673
     -1.11150      3.33096     17.87944        -0.000115     -0.000000      0.000488
     -0.35835      0.00000     16.18080        -0.000274     -0.000000      0.000295
      2.41399      3.33096      2.38296        -0.000116     -0.000000      0.000608
     -2.55125      0.00000     12.71615         0.001414     -0.000000      0.000309
     -0.02790      3.33096      5.82102        -0.000458     -0.000000     -0.000460
     -0.02619      3.33096     11.38736         0.000416     -0.000000      0.000233
     -0.83762      0.00000      9.17327         0.000378     -0.000000      0.000724
      1.29808      1.70163      9.50735        -0.000386      0.000318     -0.000191
      1.29808      4.96030      9.50735        -0.000386     -0.000318     -0.000191
      1.57373      0.00000      7.34617         0.002356     -0.000000     -0.000301
     -0.86099      3.33096      8.99004        -0.000226     -0.000000     -0.000311
 -----------------------------------------------------------------------------------
    total drift:                               -0.010806      0.000000      0.011785
```

The levels, in eV, are:

```
on the mesh  k = 0.3000 0.0000 0.3333  highest filled 1.8594  lowest empty 2.6557
on the mesh  k = 0.5000 0.5000 0.0000  highest filled 1.6604  lowest empty 2.6400
```

The gap is 2.6400 − 1.8594 = 0.7806 eV.

Step 4:

```
point 1
DAV:  10    -0.777573174078E+03    0.80810E-06   -0.57731E-06 28860   0.188E-02
   1 F= -.77757317E+03 E0= -.77757317E+03  d E =0.000000E+00
  in kB       4.29810     0.00239    11.51780     0.00000     0.00000    66.62491
  largest force 1103.9 meV/Å
point 2
DAV:  11    -0.777793800362E+03   -0.16218E-05   -0.11683E-05 36030   0.225E-02
   1 F= -.77779380E+03 E0= -.77779380E+03  d E =0.000000E+00
  in kB       0.62379    -3.20752    -0.06019     0.00000     0.00000    43.50605
  largest force 266.8 meV/Å
point 3
DAV:  12    -0.777845933921E+03    0.50769E-06   -0.34812E-06 26520   0.226E-02
   1 F= -.77784593E+03 E0= -.77784593E+03  d E =0.000000E+00
  in kB      -5.04305    -3.22288    -3.10653     0.00000     0.00000    36.62090
  largest force 207.5 meV/Å
point 4
DAV:  11    -0.777868471323E+03   -0.12965E-05   -0.19245E-05 44340   0.313E-02
   1 F= -.77786847E+03 E0= -.77786847E+03  d E =0.000000E+00
  in kB      -3.55462    -2.96177    -4.29584     0.00000     0.00000    32.70579
  largest force 113.1 meV/Å
point 5
DAV:  12    -0.777886434554E+03   -0.13722E-05   -0.30377E-06 26115   0.221E-02
   1 F= -.77788643E+03 E0= -.77788643E+03  d E =0.000000E+00
  in kB      -1.12971    -3.06939    -3.18870     0.00000     0.00000    27.33421
  largest force 211.8 meV/Å
point 6
DAV:  15    -0.777917902691E+03    0.17229E-06   -0.35691E-06 26250   0.163E-02
   1 F= -.77791790E+03 E0= -.77791790E+03  d E =0.000000E+00
  in kB       1.97977    -2.26808     0.36576     0.00000     0.00000    21.65195
  largest force 339.0 meV/Å
point 7
DAV:  11    -0.777964208547E+03   -0.16521E-05   -0.66617E-06 32385   0.212E-02
   1 F= -.77796421E+03 E0= -.77796421E+03  d E =0.000000E+00
  in kB       1.70600    -2.16648     3.56995     0.00000     0.00000    14.14131
  largest force 265.4 meV/Å
point 8
DAV:  13    -0.778013384578E+03   -0.16224E-05   -0.93723E-06 36375   0.172E-02
   1 F= -.77801338E+03 E0= -.77801338E+03  d E =0.000000E+00
  in kB       0.11947    -2.03655    -0.36160     0.00000     0.00000     6.79453
  largest force 336.0 meV/Å
point 9
DAV:  18    -0.778046887334E+03    0.60359E-06   -0.12022E-06 21105   0.128E-02
   1 F= -.77804689E+03 E0= -.77804689E+03  d E =0.000000E+00
  in kB      -3.68174    -2.80501    -8.42552     0.00000     0.00000    -5.54372
  largest force 449.0 meV/Å
point 10
DAV:  12    -0.778027818516E+03    0.45721E-06   -0.37823E-06 28230   0.326E-02
   1 F= -.77802782E+03 E0= -.77802782E+03  d E =0.000000E+00
  in kB     -11.45990    -3.58660   -10.74293     0.00000     0.00000    -4.28442
  largest force 697.0 meV/Å
point 11
DAV:  13    -0.778076100565E+03    0.55365E-06   -0.23515E-06 25620   0.255E-02
   1 F= -.77807610E+03 E0= -.77807610E+03  d E =0.000000E+00
  in kB      -2.01150    -2.17262    -6.30690     0.00000     0.00000    -4.39233
  largest force 244.7 meV/Å
point 12
DAV:  11    -0.778105994357E+03    0.33945E-06   -0.36379E-06 28215   0.163E-02
   1 F= -.77810599E+03 E0= -.77810599E+03  d E =0.000000E+00
  in kB      -3.02353    -2.68989    -5.92309     0.00000     0.00000    -4.97410
  largest force 144.0 meV/Å
point 13
DAV:  11    -0.778133789638E+03    0.13320E-05   -0.37714E-06 28290   0.199E-02
   1 F= -.77813379E+03 E0= -.77813379E+03  d E =0.000000E+00
  in kB      -5.30017    -2.50125    -5.14070     0.00000     0.00000    -6.22692
  largest force 169.9 meV/Å
point 14
DAV:  12    -0.778182324994E+03   -0.10315E-05   -0.19157E-05 42480   0.424E-02
   1 F= -.77818232E+03 E0= -.77818232E+03  d E =0.000000E+00
  in kB      -3.57461    -2.65060    -3.47921     0.00000     0.00000    -7.59939
  largest force 239.3 meV/Å
point 15
DAV:  12    -0.778240757803E+03    0.13133E-05   -0.14380E-05 48015   0.400E-02
   1 F= -.77824076E+03 E0= -.77824076E+03  d E =0.000000E+00
  in kB      -2.89158    -3.37292    -2.62777     0.00000     0.00000    -7.18848
  largest force 218.1 meV/Å
point 16
DAV:  10    -0.778240758252E+03   -0.74100E-06   -0.90212E-06 34335   0.197E-02
   1 F= -.77824076E+03 E0= -.77824076E+03  d E =0.000000E+00
  in kB      -2.91677    -3.41970    -2.70738     0.00000     0.00000    -7.19982
  largest force 213.9 meV/Å
point 17
DAV:  12    -0.778350482977E+03   -0.69085E-06   -0.93924E-06 34755   0.212E-02
   1 F= -.77835048E+03 E0= -.77835048E+03  d E =0.000000E+00
  in kB      -2.33907    -2.90331    -5.57916     0.00000     0.00000    -3.77788
  largest force 156.3 meV/Å
point 18
DAV:  12    -0.778465525679E+03   -0.10126E-05   -0.11126E-05 36120   0.268E-02
   1 F= -.77846553E+03 E0= -.77846553E+03  d E =0.000000E+00
  in kB      -0.96748    -2.94046    -6.67656     0.00000     0.00000    -1.44851
  largest force 242.0 meV/Å
point 19
DAV:  12    -0.778547165555E+03   -0.11234E-05   -0.53933E-06 28980   0.258E-02
   1 F= -.77854717E+03 E0= -.77854717E+03  d E =0.000000E+00
  in kB       0.26389    -3.27282    -5.16423     0.00000     0.00000    -0.16935
  largest force 668.5 meV/Å
```

The last point's cell, positions and forces are:

```
  volume of cell :      537.14
      direct lattice vectors                 reciprocal lattice vectors
     4.291860104  0.000000000  0.000559400     0.232989312  0.000000000  0.075915802
    -0.000000000  6.665969517 -0.000000000    -0.000000000  0.150015688  0.000000000
    -6.117213148 -0.000000000 18.774026606    -0.000006942  0.000000000  0.053262816

 POSITION                                       TOTAL-FORCE (eV/Angst)
 -----------------------------------------------------------------------------------
     -2.41409      2.09335     16.02346        -0.007244      0.012734      0.031665
      1.60647      1.22468      2.65168        -0.006824      0.012649     -0.000691
     -0.56870      4.64516      3.64397        -0.031582      0.014140      0.000011
     -4.58561      5.36085     14.98379        -0.009681      0.002570     -0.006692
     -5.67242      5.41524     18.15588        -0.017864     -0.010323      0.003753
     -5.67242      1.25073     18.15588        -0.017864      0.010323      0.003753
      2.59399      2.08038      0.48813        -0.025911     -0.018498      0.060442
      2.59399      4.58559      0.48813        -0.025911      0.018498      0.060442
      0.34512      3.33298      1.39780        -0.080678      0.000000      0.005490
     -3.65544      0.00000     17.23844        -0.009840      0.000000      0.046748
     -0.56870      2.02081      3.64397        -0.031582     -0.014140      0.000011
     -4.58561      1.30512     14.98379        -0.009681     -0.002570     -0.006692
     -1.10974      0.00000     11.53740         0.027256      0.000000     -0.019480
     -2.35740      0.00000     13.94294        -0.040974     -0.000000     -0.034903
      0.14663      1.37248      5.96504        -0.012306      0.059258     -0.012478
      0.14663      5.29349      5.96504        -0.012306     -0.059258     -0.012478
     -1.77093      3.33298     13.72730         0.022448      0.000000     -0.082200
      1.60647      5.44129      2.65168        -0.006824     -0.012649     -0.000691
     -3.84716      1.96456     12.64513         0.003470      0.013427     -0.026344
     -1.40625      3.33298      7.00582        -0.044106     -0.000000      0.090707
     -4.40211      3.33298     16.98284        -0.012295      0.000000      0.000697
     -0.40003      0.00000      1.66537         0.008375      0.000000      0.055998
      1.67762      3.33298      4.65504        -0.196703     -0.000000      0.141128
     -2.41409      4.57262     16.02346        -0.007244     -0.012734      0.031665
     -3.84716      4.70141     12.64513         0.003470     -0.013427     -0.026344
      2.21766      0.00000      5.15296         0.091442      0.000000     -0.548439
      0.17351      0.00000      3.90630        -0.102896     -0.000000      0.025657
     -3.85392      3.33298     14.76680         0.019273     -0.000000      0.005056
      1.79715      0.00000      0.70654        -0.037789      0.000000     -0.009693
     -2.18237      3.33298     17.93735        -0.008594      0.000000     -0.052006
     -1.55737      0.00000     16.24527        -0.016048      0.000000     -0.022625
      2.43891      3.33298      2.39515         0.040578     -0.000000      0.009265
     -3.88170      0.00000     12.74573        -0.008219      0.000000     -0.003770
      0.13265      3.33298      5.83382         0.004155     -0.000000     -0.015896
     -1.78971      3.33298     11.53073        -0.025953     -0.000000     -0.253838
     -0.44147      0.00000      8.97458         0.239327      0.000000     -0.094185
     -2.64228      1.63502      9.57486         0.249904     -0.119157     -0.104543
     -2.64228      5.03095      9.57486         0.249904      0.119157     -0.104543
      1.75800      0.00000      7.28145        -0.089685     -0.000000      0.662499
     -0.45084      3.33298      9.26150        -0.063001      0.000000      0.203546
 -----------------------------------------------------------------------------------
    total drift:                               -0.003027      0.000000      0.020472
```

The levels, in eV, are:

```
on the mesh  k = 0.4000 0.1667 0.0000  highest filled 1.8594  lowest empty 2.3912
on the mesh  k = 0.5000 0.3333 0.0000  highest filled 1.8562  lowest empty 2.3251
```

The gap is 2.3251 − 1.8594 = 0.4657 eV.

The table follows the longest of each kind of bond that the unstrained crystal has, which are the contacts within 1.2 times an atom's nearest distance and under 1 Å longer than the sum of the covalent radii, or else under 1.1 times that sum, counting only a cation's distances to anions, and leaving out any over 1.4 times the shortest of its kind. Together, the steps are:

| strain (%) | stress (GPa) | energy (meV/atom) | volume (Å³/atom) | space group | gap on the mesh (eV) | longest Au–F (Å) | longest Dy–F (Å) |
| --- | --- | --- | --- | --- | --- | --- | --- |
| 0.00 | 0.001 | 0.00 | 13.403 | Pm | 0.079 | 2.194 | 2.526 |
| 5.34 | 1.025 | 2.06 | 13.417 | Pm | 0.203 | 2.216 | 2.527 |
| 10.69 | 1.527 | 6.38 | 13.396 | Pm | 0.727 | 2.262 | 2.511 |
| 15.99 | 2.696 | 15.89 | 13.436 | Pm | 0.781 | 2.343 | 2.591 |
| 21.24 | -0.017 | 12.48 | 13.428 | Pm | 0.466 | 2.197 | 2.570 |

At step 4 the atoms were still moving when the relaxation stopped, with a force of 669 meV/Å, so that row is no relaxed state. In the relaxed steps the other five stresses stay within 0.024 GPa of the unstrained cell's. The first step's rise in stress over its strain is 19.2 GPa, where the elastic tensor, calculated separately, gives 16.9 for a very small one. The work of a step is the mean of stress times volume at its two ends, times its logarithmic strain, summed over the components. Up to step 3 that comes to 17.4 meV per atom, against a rise in energy of 15.9.

The stress was at its highest in the last relaxed step, and the next step did not settle, so that stress, 2.70 GPa at a strain of 16.0%, is only a lower bound on this path's strength. By the last relaxed step a new bond has formed, Au–F, from 3.89 Å at rest to 2.59, so the structure is rearranging and not only stretching. A contact that was no bond at rest counts as a new one once it comes from beyond 1.25 to within 1.15 times its atom's nearest distance at rest, or from beyond 1.5 to within 1.2, if it is then under 1 Å longer than the sum of the covalent radii.

### All the loads

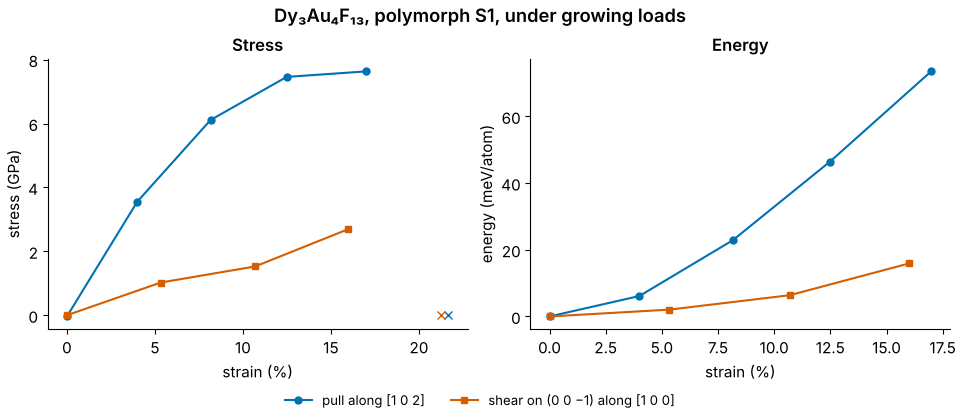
The stress (left) and the energy (right) of polymorph S1 along each load, with the other strains and the atoms relaxed at every step. A curve that ends without a peak gives only a lower bound on its strength. A cross at zero stress marks the strain of a further step, which isn't drawn since its atoms didn't settle.

In the pull along [1 0 2], the atoms were still moving when the last step stopped, with a force of 177 meV/Å. By then the volume had changed by +9.4% in that step and one Au–F contact had come from 2.90 Å at rest to a bond's 2.27, so the structure may have been changing into another. In the shear on (0 0 −1) along [1 0 0], the atoms were still moving when the last step stopped, with a force of 669 meV/Å. These strengths are for a perfect crystal at 0 K, with its symmetry kept, and along these loads alone. The weakest direction may be another, and vibrations and flaws would lower them all. Their ranges come from the steps' size alone, and leave out the k-mesh and the functional's error.
